# Inelastic neutron scattering: CsZnCuF4, polymorph S2

The nominal charges in CsZnCuF4 are Cs +1, Zn +2, Cu +1 and F -1.

The phonons here are calculated in the learned interatomic potential that was used for the structure search.

A neutron that creates a phonon loses that phonon's energy, so the scattering at each momentum transfer Q maps the spectrum. For one mode of angular frequency ω and eigenvector e, the strength is |Σ b·exp(−Q·U·Q/2)·(Q·e)/√m|²·(n + 1)·ħ/(2ω). Σ runs over the primitive cell's N atoms, b is the natural element's coherent scattering length in pymatgen's table, U the atom's mean square displacement, m its mass and n the mode's occupation. The dynamical matrix is taken at Q with the atoms' positions in its phases, so e already holds the phase factor through which the atoms interfere. S(Q, E) is the sum of the strengths in an energy bin, averaged over the directions of Q, and divided by N and by the bin's width. Modes under 0.1 THz are left out.

## Polymorph S2

The phonons are the learned potential's, from a supercell of 448 atoms. In each of 40 shells of Q, 0.25 1/Å thick, 100 vectors were drawn at random. The table gives S(Q, E) in thousandths of fm² per meV and atom, averaged over ranges of Q in 1/Å. Empty rows are skipped. Below the optical modes the scattering comes from few of the vectors, and is the least sure. Warming fills the low modes, but its thermal factor also weakens every one-phonon line, so the warm spectrum can lie under the cold one at high energies.

| Energy (meV) | 20 K, Q 0 to 2 | 20 K, Q 2 to 4 | 20 K, Q 4 to 6 | 20 K, Q 6 to 8 | 20 K, Q 8 to 10 | 300 K, Q 2 to 10 |
| --- | --- | --- | --- | --- | --- | --- |
| 0.0 to 2.0 | 1.0 | 12.8 | 69.5 | 57.8 | 181.0 | 366.3 |
| 2.0 to 4.1 | 3.4 | 41.9 | 106.9 | 179.8 | 280.0 | 417.7 |
| 4.1 to 6.1 | 5.5 | 55.6 | 133.5 | 245.2 | 340.0 | 382.0 |
| 6.1 to 8.1 | 7.4 | 58.9 | 163.4 | 277.3 | 386.5 | 341.6 |
| 8.1 to 10.1 | 6.8 | 52.7 | 137.8 | 241.0 | 341.3 | 262.2 |
| 10.1 to 12.2 | 5.3 | 39.4 | 102.4 | 193.3 | 261.7 | 177.4 |
| 12.2 to 14.2 | 3.5 | 34.0 | 84.1 | 166.0 | 218.9 | 133.0 |
| 14.2 to 16.2 | 3.3 | 29.9 | 73.0 | 135.9 | 173.1 | 101.8 |
| 16.2 to 18.3 | 2.7 | 23.8 | 53.5 | 104.9 | 142.7 | 75.7 |
| 18.3 to 20.3 | 2.5 | 24.4 | 62.5 | 112.7 | 149.1 | 74.0 |
| 20.3 to 22.3 | 2.2 | 25.5 | 59.2 | 108.4 | 149.3 | 64.7 |
| 22.3 to 24.3 | 1.9 | 22.6 | 50.5 | 95.4 | 125.0 | 53.0 |
| 24.3 to 26.4 | 2.4 | 26.4 | 62.3 | 111.5 | 154.2 | 65.8 |
| 26.4 to 28.4 | 2.0 | 17.6 | 42.6 | 74.4 | 105.7 | 41.0 |
| 28.4 to 30.4 | 1.9 | 13.6 | 37.1 | 68.0 | 90.8 | 35.7 |
| 30.4 to 32.4 | 2.4 | 17.5 | 44.5 | 76.1 | 112.8 | 43.2 |
| 32.4 to 34.5 | 1.7 | 10.3 | 27.1 | 41.8 | 66.4 | 25.0 |
| 34.5 to 36.5 | 1.8 | 10.9 | 29.1 | 47.3 | 69.0 | 26.7 |
| 36.5 to 38.5 | 2.2 | 11.0 | 28.9 | 44.7 | 69.4 | 24.0 |
| 38.5 to 40.6 | 1.7 | 8.5 | 20.7 | 36.8 | 54.1 | 18.9 |
| 40.6 to 42.6 | 1.1 | 6.2 | 16.5 | 26.1 | 41.3 | 14.5 |
| 42.6 to 44.6 | 0.8 | 4.0 | 11.9 | 19.9 | 29.2 | 10.5 |
| 44.6 to 46.6 | 1.1 | 4.7 | 11.7 | 21.9 | 31.9 | 11.6 |
| 46.6 to 48.7 | 0.8 | 2.3 | 7.6 | 11.9 | 18.7 | 6.8 |
| 50.7 to 52.7 | 0.5 | 2.5 | 6.9 | 11.5 | 17.4 | 5.1 |
| 52.7 to 54.8 | 0.8 | 4.2 | 10.9 | 20.5 | 28.8 | 9.2 |
| 54.8 to 56.8 | 0.8 | 4.0 | 10.9 | 17.8 | 27.8 | 8.6 |
| 56.8 to 58.8 | 1.1 | 4.7 | 12.6 | 21.3 | 30.2 | 10.0 |
| 58.8 to 60.8 | 0.7 | 3.4 | 8.8 | 14.5 | 23.3 | 7.1 |
| 60.8 to 62.9 | 0.7 | 3.1 | 8.4 | 14.0 | 21.8 | 6.8 |
| 62.9 to 64.9 | 0.5 | 2.6 | 6.3 | 10.7 | 16.9 | 4.7 |
| 64.9 to 66.9 | 0.4 | 2.0 | 4.4 | 6.6 | 10.1 | 3.0 |
| 66.9 to 68.9 | 0.5 | 2.5 | 6.2 | 9.4 | 14.2 | 4.1 |
| 68.9 to 71.0 | 0.4 | 1.6 | 4.1 | 6.6 | 9.2 | 2.6 |
| 71.0 to 73.0 | 0.3 | 1.0 | 2.4 | 3.9 | 7.0 | 1.6 |
| 73.0 to 75.0 | 0.2 | 1.1 | 2.2 | 3.8 | 5.7 | 1.6 |
| 75.0 to 77.1 | 0.2 | 0.9 | 2.2 | 3.4 | 5.6 | 1.5 |
| 77.1 to 79.1 | 0.1 | 0.3 | 0.6 | 0.9 | 1.5 | 0.4 |

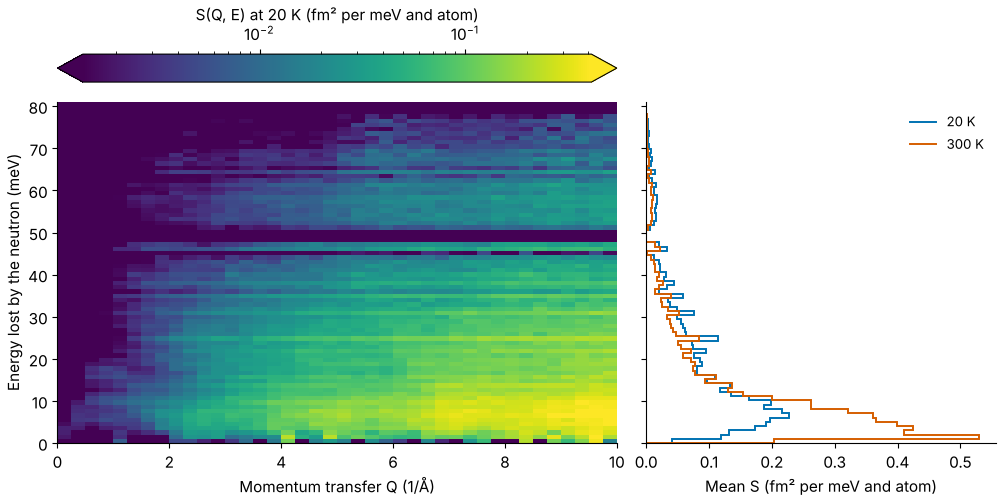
The coherent one-phonon scattering by a powder of S2 at 20 K (left, on a logarithmic scale), and its mean over Q from 2 to 10 1/Å at two temperatures (right). The speckle comes from sampling 100 vectors in each shell of Q.

These are the peaks of the mean spectrum at 20 K. A peak is a bin, 1.01 meV wide, that stands over three combined standard errors above the dip between it and any higher one. The search starts after the first bin that lies wholly above 0.1 THz, and at most the ten highest are listed.

| Energy (meV) | THz | S (fm² per meV and atom) | Standard error of S over ten batches of directions |
| --- | --- | --- | --- |
| 6.6 | 1.59 | 0.2266 | ±0.0047 |
| 13.7 | 3.31 | 0.1341 | ±0.0025 |
| 15.7 | 3.80 | 0.1094 | ±0.0016 |
| 18.8 | 4.54 | 0.0890 | ±0.0015 |
| 21.8 | 5.27 | 0.0952 | ±0.0019 |
| 24.8 | 6.01 | 0.1137 | ±0.0015 |
| 30.9 | 7.48 | 0.0758 | ±0.0014 |
| 35.0 | 8.46 | 0.0578 | ±0.0015 |
| 38.0 | 9.19 | 0.0439 | ±0.0012 |
| 46.1 | 11.16 | 0.0337 | ±0.0014 |

## Limits

As a test, six supercells were drawn from the harmonic phonons' own distribution of displacements, with zero-point motion. This is the rms force that the harmonic constants miss in them, as a share of the whole, at the first of 100, 300 and 600 K where it passes 40%. A large share need not shift an element's mean frequency much.

| T (K) | All atoms of S2 | F | Cu | Zn | Cs |
| --- | --- | --- | --- | --- | --- |
| 600 | 49% | 50% | 47% | 45% | 56% |

The bars cover the sampling alone. Incoherent scattering, absorption, scattering by several phonons and the modes' widths are left out, as is which Q and E an instrument can reach. In S2 49% of the rms force at 600 K isn't harmonic, so its values at that temperature and above are rough. No separate long-range electric term is added to the phonons, so the splitting of longitudinal from transverse optical modes is missing at Γ and rough near it.
